# Infrared spectrum and reflectivity: K7Na7Tl7Ag7Hg8O18, polymorph F1

The nominal charges in K7Na7Tl7Ag7Hg8O18 are K +1, Na +1, Tl +1, Ag +1, Hg +1 and O -2.

The state of this polymorph that was run is F1-1.

## The lines

A vibration absorbs infrared light if it moves charge. Its dipole p is the sum over the atoms of the Born charge times the mass-weighted eigenvector over the root of the mass. The modes are from r²SCAN+rVV10 and the Born charges from r²SCAN, both in our DFT code. A line's strength, averaged over directions, is 974.88 |p|² in km/mol of cells, with p in e/√amu. For the strongest, at 285 cm⁻¹ (A), that is 974.88 × 1.84688 = 1800.5 km/mol, and the cell holds one formula unit.

| cm⁻¹ | µm | Symmetry | Strength (km/mol per formula unit) | Share of all (%) | Share along x, y, z (%) | Kinetic energy and motion |
| --- | --- | --- | --- | --- | --- | --- |
| 21.9 | 457.6 | A | 3.59 | 0.0 | 11 0 89 | Hg 69%, Ag 20% |
| 23.6 | 424.2 | A | 9.43 | 0.0 | 39 2 59 | Hg 69% |
| 27.5 | 363.4 | A | 2.04 | 0.0 | 64 24 12 | Hg 48%, Ag 23%, Tl 20% |
| 29.6 | 337.8 | A | 0.618 | 0.0 | 84 15 1 | Hg 59%, Ag 20%, Tl 17% |
| 31.0 | 322.6 | A | 6.80 | 0.0 | 75 16 9 | Hg 56%, Ag 21%, Tl 16% |
| 32.4 | 309.0 | A | 9.47 | 0.0 | 9 44 47 | Hg 51%, Tl 28% |
| 34.3 | 291.6 | A | 18.8 | 0.1 | 92 2 6 | Hg 53%, Tl 27% |
| 36.4 | 275.0 | A | 3.84 | 0.0 | 28 64 8 | Hg 50%, Ag 20%, Tl 16% |
| 36.7 | 272.4 | A | 10.7 | 0.0 | 37 63 1 | Hg 61%, Ag 19% |
| 38.7 | 258.5 | A | 21.2 | 0.1 | 37 38 25 | Ag 44%, Hg 31%, Tl 17% |
| 39.9 | 250.8 | A | 7.71 | 0.0 | 98 1 1 | Hg 42%, Tl 36% |
| 41.0 | 243.7 | A | 16.0 | 0.1 | 15 74 10 | Hg 50%, Ag 26%, Tl 16% |
| 42.8 | 233.9 | A | 2.82 | 0.0 | 81 9 10 | Hg 56%, Tl 19%, Ag 16% |
| 44.3 | 225.9 | A | 3.62 | 0.0 | 0 99 1 | Hg 35%, Ag 31%, Tl 25% |
| 44.6 | 224.0 | A | 9.54 | 0.0 | 0 14 86 | Hg 33%, Tl 31%, Ag 21% |
| 46.4 | 215.4 | A | 8.34 | 0.0 | 0 72 28 | Hg 52%, Ag 20% |
| 48.2 | 207.7 | A | 18.3 | 0.1 | 2 6 92 | Hg 41%, Tl 31%, Ag 17% |
| 49.6 | 201.5 | A | 22.5 | 0.1 | 68 22 10 | Hg 38%, Tl 34%, Ag 16% |
| 50.7 | 197.4 | A | 4.61 | 0.0 | 58 39 3 | Hg 47%, Tl 21%, Ag 19% |
| 51.5 | 194.0 | A | 1.31 | 0.0 | 30 4 66 | Ag 33%, Tl 31%, Hg 24% |
| 53.4 | 187.3 | A | 1.85 | 0.0 | 21 0 79 | Hg 42%, Tl 28%, Ag 22% |
| 54.6 | 183.2 | A | 8.54 | 0.0 | 71 5 25 | Tl 42%, Hg 34% |
| 55.0 | 181.8 | A | 7.62 | 0.0 | 22 68 10 | Tl 40%, Ag 26%, Hg 23% |
| 56.4 | 177.2 | A | 10.7 | 0.0 | 80 7 13 | Hg 37%, Tl 23%, Ag 21% |
| 57.9 | 172.7 | A | 5.06 | 0.0 | 30 3 66 | Ag 36%, Hg 28%, Tl 27% |
| 58.1 | 172.1 | A | 12.4 | 0.0 | 32 47 20 | Ag 39%, Tl 33%, Hg 19% |
| 60.5 | 165.4 | A | 7.05 | 0.0 | 37 12 51 | Tl 50%, Hg 23% |
| 62.2 | 160.9 | A | 7.93 | 0.0 | 85 1 14 | Tl 40%, Ag 28%, Hg 23% |
| 62.7 | 159.5 | A | 4.63 | 0.0 | 5 22 73 | Hg 35%, Tl 33%, Ag 23% |
| 63.7 | 156.9 | A | 6.13 | 0.0 | 9 56 35 | Hg 43%, Tl 31%, Ag 16% |
| 64.1 | 156.0 | A | 3.40 | 0.0 | 85 12 3 | Hg 56%, Tl 22% |
| 65.0 | 153.8 | A | 0.350 | 0.0 | 10 80 10 | Hg 33%, Ag 31%, Tl 19% |
| 66.5 | 150.4 | A | 2.00 | 0.0 | 76 5 19 | Hg 41%, Tl 34% |
| 66.8 | 149.7 | A | 9.78 | 0.0 | 1 65 34 | Ag 31%, Tl 29%, Hg 28% |
| 68.6 | 145.7 | A | 20.7 | 0.1 | 14 8 78 | Ag 35%, Hg 28%, Tl 21% |
| 69.7 | 143.5 | A | 2.76 | 0.0 | 56 34 10 | Hg 49%, Tl 32% |
| 71.1 | 140.7 | A | 7.60 | 0.0 | 19 78 3 | Ag 35%, Tl 34%, Hg 15% |
| 71.4 | 140.0 | A | 3.95 | 0.0 | 34 64 3 | Hg 40%, Tl 25%, Ag 21% |
| 73.7 | 135.6 | A | 8.05 | 0.0 | 22 9 69 | Ag 36%, Tl 25%, Hg 21% |
| 73.9 | 135.3 | A | 8.78 | 0.0 | 46 5 49 | Tl 40%, Hg 35%, Ag 15% |
| 75.5 | 132.5 | A | 22.4 | 0.1 | 40 22 38 | Ag 29%, K 25%, Hg 23% |
| 76.3 | 131.0 | A | 7.01 | 0.0 | 30 20 50 | Ag 29%, Tl 29%, Hg 21% |
| 77.4 | 129.3 | A | 31.9 | 0.1 | 16 84 0 | Ag 39%, Tl 24%, Hg 21% |
| 79.9 | 125.2 | A | 24.6 | 0.1 | 28 31 40 | Tl 33%, K 32%, Ag 15% |
| 80.3 | 124.6 | A | 1.09 | 0.0 | 7 81 12 | Hg 70% |
| 83.3 | 120.1 | A | 2.86 | 0.0 | 57 32 11 | Hg 46%, Tl 24%, Ag 18% |
| 85.2 | 117.4 | A | 20.2 | 0.1 | 15 46 39 | Ag 45%, Hg 30% |
| 86.2 | 116.0 | A | 16.9 | 0.1 | 91 0 8 | Ag 33%, Hg 29%, Tl 24% |
| 87.9 | 113.8 | A | 7.82 | 0.0 | 0 1 98 | Tl 36%, K 35% |
| 89.5 | 111.7 | A | 9.38 | 0.0 | 12 22 67 | Ag 42%, Tl 20%, Hg 17% |
| 92.5 | 108.1 | A | 27.4 | 0.1 | 55 15 30 | Hg 26%, K 24%, Ag 22% |
| 93.2 | 107.3 | A | 1.37 | 0.0 | 15 14 71 | Tl 34%, Ag 27%, K 23% |
| 96.2 | 103.9 | A | 31.7 | 0.1 | 97 3 0 | K 33%, Ag 22%, Tl 21% |
| 96.9 | 103.2 | A | 22.0 | 0.1 | 21 11 68 | K 59%, Tl 20% |
| 98.9 | 101.1 | A | 0.601 | 0.0 | 89 3 8 | Tl 29%, Hg 25%, Ag 23% |
| 101.1 | 98.9 | A | 9.71 | 0.0 | 52 4 44 | K 36%, Ag 23%, Tl 18% |
| 102.3 | 97.8 | A | 14.3 | 0.0 | 65 11 24 | K 43%, Ag 20% |
| 103.7 | 96.5 | A | 9.95 | 0.0 | 66 30 4 | K 39%, Ag 26%, Tl 16% |
| 104.1 | 96.1 | A | 5.02 | 0.0 | 34 0 66 | K 36%, Tl 21%, Ag 20% |
| 107.4 | 93.1 | A | 56.4 | 0.2 | 3 93 4 | K 38%, Ag 20%, Hg 17% |
| 109.7 | 91.2 | A | 50.9 | 0.2 | 27 34 38 | K 42%, Ag 15% |
| 110.4 | 90.5 | A | 6.58 | 0.0 | 77 4 19 | K 46%, Ag 18% |
| 114.1 | 87.6 | A | 12.3 | 0.0 | 55 33 12 | K 43%, Ag 30% |
| 115.3 | 86.7 | A | 1.76 | 0.0 | 6 81 12 | K 42%, Ag 21% |
| 117.7 | 84.9 | A | 18.3 | 0.1 | 39 57 4 | K 37%, Ag 32% |
| 118.9 | 84.1 | A | 8.51 | 0.0 | 76 23 0 | Ag 35%, K 29% |
| 122.2 | 81.8 | A | 10.5 | 0.0 | 57 5 38 | K 28%, Ag 27%, Tl 19% |
| 122.8 | 81.4 | A | 33.8 | 0.1 | 77 6 17 | O 31%, Na 21%, Ag 16% |
| 124.7 | 80.2 | A | 6.69 | 0.0 | 5 76 19 | Ag 33%, K 22% |
| 128.7 | 77.7 | A | 6.11 | 0.0 | 27 22 52 | K 38%, Ag 32%, Tl 16% |
| 130.8 | 76.4 | A | 17.9 | 0.1 | 85 1 15 | K 30%, Ag 22%, Na 16% |
| 133.7 | 74.8 | A | 43.1 | 0.1 | 5 78 17 | K 34%, Na 23%, O 19% |
| 135.5 | 73.8 | A | 13.6 | 0.0 | 22 62 15 | K 30%, O 20%, Na 18% |
| 137.2 | 72.9 | A | 18.3 | 0.1 | 35 48 16 | Na 31%, K 21%, Ag 16% |
| 137.3 | 72.8 | A | 16.9 | 0.1 | 26 27 47 | K 40%, Na 22%, Ag 16% |
| 138.7 | 72.1 | A | 45.9 | 0.2 | 77 2 21 | Ag 33%, K 29%, Tl 18% |
| 140.3 | 71.3 | A | 22.9 | 0.1 | 36 57 7 | Ag 40%, K 20%, O 15% |
| 140.8 | 71.0 | A | 35.6 | 0.1 | 54 45 1 | K 30%, Tl 24%, Ag 21% |
| 143.2 | 69.8 | A | 19.3 | 0.1 | 6 79 15 | K 50%, Ag 22% |
| 146.6 | 68.2 | A | 29.0 | 0.1 | 2 94 4 | Na 32%, O 25%, K 23% |
| 149.3 | 67.0 | A | 6.95 | 0.0 | 1 98 1 | K 40%, O 19%, Na 16% |
| 151.2 | 66.2 | A | 35.8 | 0.1 | 30 69 1 | K 39%, O 23%, Na 21% |
| 153.4 | 65.2 | A | 9.62 | 0.0 | 7 4 90 | K 28%, Na 24%, Tl 18% |
| 153.7 | 65.1 | A | 34.5 | 0.1 | 0 81 19 | Na 35%, K 30%, O 25% |
| 155.2 | 64.4 | A | 4.92 | 0.0 | 52 44 3 | K 40%, Na 22% |
| 158.4 | 63.1 | A | 36.9 | 0.1 | 7 40 53 | K 57%, Na 18% |
| 159.9 | 62.5 | A | 47.4 | 0.2 | 29 64 7 | K 37%, Na 27%, O 19% |
| 165.0 | 60.6 | A | 185 | 0.6 | 13 0 87 | Na 43%, K 28%, O 21% |
| 165.7 | 60.3 | A | 47.4 | 0.2 | 27 20 53 | Na 34%, O 25%, K 24% |
| 168.2 | 59.5 | A | 17.7 | 0.1 | 2 87 12 | K 41%, O 24%, Na 20% |
| 169.3 | 59.1 | A | 50.3 | 0.2 | 15 30 55 | Na 39%, K 38% |
| 173.3 | 57.7 | A | 73.3 | 0.2 | 90 2 8 | K 37%, O 28%, Na 24% |
| 176.4 | 56.7 | A | 60.0 | 0.2 | 2 98 0 | Na 36%, O 25%, K 21% |
| 180.6 | 55.4 | A | 68.2 | 0.2 | 50 0 50 | Na 43%, K 22%, O 20% |
| 184.3 | 54.3 | A | 61.4 | 0.2 | 37 6 57 | Ag 39%, Na 21%, O 17% |
| 187.4 | 53.4 | A | 13.9 | 0.0 | 1 88 11 | Na 44%, O 32% |
| 188.6 | 53.0 | A | 43.8 | 0.1 | 4 57 38 | Na 54%, O 18% |
| 189.4 | 52.8 | A | 30.0 | 0.1 | 18 48 35 | Na 46%, O 26%, K 16% |
| 194.0 | 51.5 | A | 7.48 | 0.0 | 3 12 84 | Na 45%, O 29% |
| 197.2 | 50.7 | A | 139 | 0.5 | 58 35 8 | K 31%, O 31%, Na 30% |
| 202.2 | 49.5 | A | 89.6 | 0.3 | 86 3 12 | Na 49%, O 37% |
| 205.3 | 48.7 | A | 231 | 0.8 | 1 0 99 | O 50%, Na 32% |
| 212.8 | 47.0 | A | 124 | 0.4 | 16 80 4 | O 64%, Na 23% |
| 215.7 | 46.4 | A | 148 | 0.5 | 1 96 3 | Na 58%, O 33% |
| 216.6 | 46.2 | A | 67.1 | 0.2 | 84 14 2 | O 60%, Na 26% |
| 218.7 | 45.7 | A | 71.5 | 0.2 | 84 0 16 | O 58%, Na 26% |
| 222.5 | 44.9 | A | 68.9 | 0.2 | 92 5 2 | Na 45%, O 42% |
| 224.0 | 44.6 | A | 143 | 0.5 | 93 7 0 | Na 46%, O 40% |
| 229.6 | 43.6 | A | 783 | 2.6 | 21 8 71 | O 59%, Na 29% |
| 230.8 | 43.3 | A | 59.2 | 0.2 | 2 66 32 | O 69%, Na 20% |
| 233.1 | 42.9 | A | 38.0 | 0.1 | 22 15 62 | Na 56%, O 34% |
| 238.1 | 42.0 | A | 136 | 0.4 | 8 87 6 | Na 58%, O 28% |
| 245.5 | 40.7 | A | 324 | 1.1 | 79 1 19 | O 66%, Na 25% |
| 249.9 | 40.0 | A | 159 | 0.5 | 66 34 0 | O 55%, Na 37% |
| 252.4 | 39.6 | A | 66.9 | 0.2 | 31 9 60 | O 52%, Na 40% |
| 258.6 | 38.7 | A | 69.7 | 0.2 | 50 44 6 | O 71%, Na 21% |
| 261.0 | 38.3 | A | 105 | 0.3 | 42 38 20 | O 70%, Na 25% |
| 266.5 | 37.5 | A | 31.0 | 0.1 | 10 62 28 | O 75%, Na 20% |
| 275.9 | 36.2 | A | 328 | 1.1 | 71 3 27 | O 72%, Na 25% |
| 278.5 | 35.9 | A | 198 | 0.7 | 93 7 0 | O 73%, Na 24% |
| 284.9 | 35.1 | A | 1800 | 5.9 | 2 30 68 | O 79%, Na 15% |
| 289.0 | 34.6 | A | 585 | 1.9 | 13 9 78 | O 71%, Na 26% |
| 294.3 | 34.0 | A | 221 | 0.7 | 94 6 1 | O 80%, Na 16% |
| 294.9 | 33.9 | A | 464 | 1.5 | 55 1 44 | O 82% |
| 298.7 | 33.5 | A | 617 | 2.0 | 59 20 22 | O 84% |
| 304.1 | 32.9 | A | 603 | 2.0 | 23 76 1 | O 78%, Na 18% |
| 306.3 | 32.6 | A | 355 | 1.2 | 16 8 76 | O 67%, Na 30% |
| 309.2 | 32.3 | A | 939 | 3.1 | 72 25 2 | O 77%, Na 17% |
| 313.1 | 31.9 | A | 297 | 1.0 | 34 29 37 | O 85% |
| 316.6 | 31.6 | A | 554 | 1.8 | 47 53 0 | O 79%, Na 16% |
| 318.2 | 31.4 | A | 89.5 | 0.3 | 61 1 37 | O 78%, Na 19% |
| 321.5 | 31.1 | A | 160 | 0.5 | 46 28 26 | O 80% |
| 330.5 | 30.3 | A | 605 | 2.0 | 64 6 29 | O 75%, Na 21% |
| 334.9 | 29.9 | A | 724 | 2.4 | 49 33 17 | O 81% |
| 338.9 | 29.5 | A | 52.9 | 0.2 | 13 56 31 | O 81%, Na 15% |
| 343.8 | 29.1 | A | 292 | 1.0 | 16 65 19 | O 74%, Na 22% |
| 353.2 | 28.3 | A | 176 | 0.6 | 5 54 41 | O 85% |
| 360.1 | 27.8 | A | 671 | 2.2 | 30 1 69 | O 60%, Na 38% |
| 366.6 | 27.3 | A | 1518 | 5.0 | 14 52 33 | O 91% |
| 374.0 | 26.7 | A | 805 | 2.7 | 46 51 3 | O 89% |
| 376.8 | 26.5 | A | 381 | 1.3 | 63 37 0 | O 78%, Na 19% |
| 386.5 | 25.9 | A | 1709 | 5.6 | 3 80 16 | O 92% |
| 398.1 | 25.1 | A | 1359 | 4.5 | 72 7 22 | O 87% |
| 408.8 | 24.5 | A | 1703 | 5.6 | 62 24 14 | O 95% |
| 419.8 | 23.8 | A | 1110 | 3.7 | 7 91 2 | O 93% |
| 423.3 | 23.6 | A | 435 | 1.4 | 13 41 46 | O 91%; stretches Ag–O |
| 435.6 | 23.0 | A | 1613 | 5.3 | 1 92 8 | O 92% |
| 446.1 | 22.4 | A | 514 | 1.7 | 66 5 30 | O 96% |
| 453.2 | 22.1 | A | 826 | 2.7 | 8 5 86 | O 93% |
| 466.1 | 21.5 | A | 171 | 0.6 | 63 0 37 | O 97% |
| 471.5 | 21.2 | A | 554 | 1.8 | 7 64 29 | O 96% |
| 479.9 | 20.8 | A | 202 | 0.7 | 1 61 38 | O 96% |
| 502.3 | 19.9 | A | 86.6 | 0.3 | 18 24 58 | O 98%; stretches Hg–O |
| 511.4 | 19.6 | A | 507 | 1.7 | 0 52 48 | O 89%; stretches Hg–O |
| 553.1 | 18.1 | A | 334 | 1.1 | 0 99 1 | O 98%; stretches Hg–O |
| 556.8 | 18.0 | A | 297 | 1.0 | 12 70 18 | O 89%; stretches Hg–O |
| 590.3 | 16.9 | A | 890 | 2.9 | 4 71 25 | O 89%; stretches Hg–O |
| 604.4 | 16.5 | A | 25.8 | 0.1 | 51 35 14 | O 100%; stretches Hg–O |
| 625.3 | 16.0 | A | 752 | 2.5 | 93 7 0 | O 88%; stretches Hg–O |

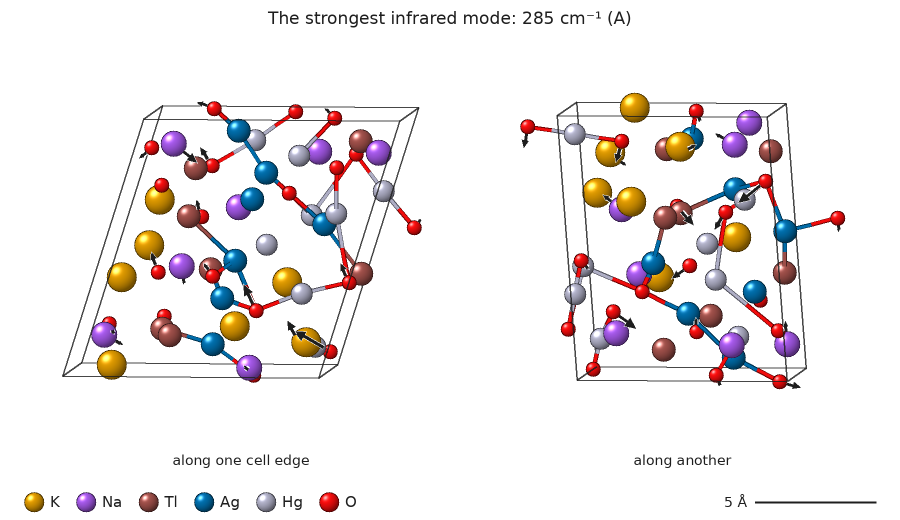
The strongest infrared mode of polymorph F1 of K7Na7Tl7Ag7Hg8O18, at 285 cm⁻¹ (A). Its kinetic energy and motion: O 79%, Na 15%. The arrows give the atoms' displacements, much enlarged and seen along two edges of the cell. Those under 15% of the largest are left out.

## The spectrum

A line's oscillator tensor is S(αβ) = 4π(e²/4πε₀) p(α) p(β)/V, with e²/4πε₀ = 14.400 eV Å and V = 1024.20 Å³, times 521.47² to put it in cm⁻². With ε∞, from the permittivity's run, in the last row:

| cm⁻¹ | S xx | yy | zz | yz | xz | xy |
| --- | --- | --- | --- | --- | --- | --- |
| 21.9 | 19 | 0 | 157 | -7 | -55 | 2 |
| 23.6 | 180 | 9 | 275 | 51 | -223 | -41 |
| 27.5 | 64 | 24 | 12 | 17 | 28 | 39 |
| 29.6 | 26 | 5 | 0 | 1 | 3 | 11 |
| 31.0 | 250 | 55 | 30 | 41 | -87 | -117 |
| 32.4 | 41 | 206 | 220 | -213 | 95 | -92 |
| 34.3 | 847 | 18 | 59 | 33 | 224 | 123 |
| 36.4 | 53 | 122 | 14 | 42 | 28 | 80 |
| 36.7 | 193 | 329 | 5 | 39 | 29 | 252 |
| 38.7 | 385 | 395 | 267 | 324 | 321 | 390 |
| 39.9 | 373 | 4 | 3 | -4 | 35 | -40 |
| 41.0 | 120 | 586 | 83 | 220 | 100 | 265 |
| 42.8 | 113 | 13 | 13 | -13 | 39 | -38 |
| 44.3 | 0 | 177 | 1 | -15 | 0 | 0 |
| 44.6 | 1 | 64 | 405 | -161 | 23 | -9 |
| 46.4 | 1 | 294 | 115 | 184 | 13 | 21 |
| 48.2 | 20 | 52 | 830 | 209 | -128 | -32 |
| 49.6 | 750 | 248 | 111 | -166 | -288 | 431 |
| 50.7 | 133 | 89 | 6 | -23 | -28 | 108 |
| 51.5 | 19 | 3 | 43 | 11 | -29 | -7 |
| 53.4 | 19 | 0 | 72 | 3 | 37 | 2 |
| 54.6 | 298 | 20 | 103 | -45 | -175 | 76 |
| 55.0 | 84 | 256 | 36 | -96 | 55 | -146 |
| 56.4 | 422 | 37 | 68 | -51 | -170 | 126 |
| 57.9 | 76 | 9 | 165 | 38 | -112 | -25 |
| 58.1 | 198 | 290 | 123 | 189 | -156 | -240 |
| 60.5 | 129 | 42 | 176 | -86 | -151 | 74 |
| 62.2 | 332 | 4 | 56 | 14 | 136 | 35 |
| 62.7 | 12 | 51 | 166 | -92 | -44 | 24 |
| 63.7 | 28 | 168 | 107 | 134 | -54 | -68 |
| 64.1 | 142 | 20 | 6 | 11 | 29 | 53 |
| 65.0 | 2 | 14 | 2 | 5 | -2 | -5 |
| 66.5 | 75 | 5 | 19 | 10 | -37 | -19 |
| 66.8 | 3 | 314 | 165 | -228 | 21 | -29 |
| 68.6 | 145 | 79 | 798 | -251 | -340 | 107 |
| 69.7 | 76 | 46 | 14 | 25 | -32 | -59 |
| 71.1 | 73 | 292 | 10 | -53 | -26 | 146 |
| 71.4 | 65 | 124 | 6 | -26 | 19 | -90 |
| 73.7 | 89 | 35 | 273 | -98 | 155 | -56 |
| 73.9 | 198 | 23 | 211 | -70 | -204 | 68 |
| 75.5 | 439 | 240 | 424 | 319 | -431 | -325 |
| 76.3 | 103 | 70 | 172 | 110 | 133 | 85 |
| 77.4 | 248 | 1322 | 1 | 41 | 18 | 572 |
| 79.9 | 344 | 379 | 490 | 431 | -410 | -361 |
| 80.3 | 4 | 44 | 7 | 17 | 5 | 12 |
| 83.3 | 80 | 45 | 16 | 27 | 35 | 60 |
| 85.2 | 152 | 460 | 383 | 420 | -241 | -264 |
| 86.2 | 761 | 3 | 68 | -15 | 227 | -51 |
| 87.9 | 1 | 5 | 379 | -42 | -22 | 2 |
| 89.5 | 54 | 100 | 308 | 176 | -129 | -73 |
| 92.5 | 746 | 203 | 403 | 286 | 548 | 389 |
| 93.2 | 10 | 10 | 48 | 21 | -22 | -10 |
| 96.2 | 1518 | 45 | 1 | -8 | 45 | -261 |
| 96.9 | 229 | 119 | 734 | 296 | 410 | 165 |
| 98.9 | 26 | 1 | 2 | 1 | 8 | 5 |
| 101.1 | 247 | 20 | 212 | -65 | -229 | 70 |
| 102.3 | 456 | 80 | 169 | -116 | 277 | -190 |
| 103.7 | 324 | 145 | 21 | -55 | 82 | -217 |
| 104.1 | 83 | 0 | 164 | 6 | 117 | 4 |
| 107.4 | 85 | 2585 | 110 | -533 | -97 | 469 |
| 109.7 | 690 | 856 | 964 | 909 | 815 | 768 |
| 110.4 | 249 | 13 | 63 | 28 | 125 | 56 |
| 114.1 | 335 | 199 | 72 | 120 | -155 | -258 |
| 115.3 | 6 | 70 | 11 | 27 | 8 | 20 |
| 117.7 | 347 | 514 | 39 | 142 | 117 | 422 |
| 118.9 | 321 | 97 | 2 | 13 | -23 | -176 |
| 122.2 | 292 | 26 | 199 | 71 | 241 | 86 |
| 122.8 | 1285 | 95 | 287 | 165 | 608 | 349 |
| 124.7 | 17 | 250 | 63 | 125 | -33 | -66 |
| 128.7 | 80 | 66 | 155 | 101 | -112 | -73 |
| 130.8 | 750 | 5 | 128 | 24 | -310 | -59 |
| 133.7 | 99 | 1665 | 361 | -775 | 189 | -407 |
| 135.5 | 148 | 420 | 104 | 209 | 124 | 250 |
| 137.2 | 320 | 439 | 146 | -253 | 216 | -374 |
| 137.3 | 220 | 225 | 390 | -296 | 293 | -223 |
| 138.7 | 1739 | 54 | 471 | -160 | -905 | 307 |
| 140.3 | 406 | 640 | 80 | -227 | 181 | -510 |
| 140.8 | 940 | 797 | 17 | -115 | -125 | 866 |
| 143.2 | 55 | 755 | 140 | 325 | -88 | -203 |
| 146.6 | 28 | 1340 | 61 | -285 | 41 | -195 |
| 149.3 | 2 | 337 | 3 | -34 | 3 | -27 |
| 151.2 | 537 | 1217 | 9 | -105 | -69 | 809 |
| 153.4 | 32 | 17 | 426 | -84 | 117 | -23 |
| 153.7 | 2 | 1371 | 327 | 669 | 26 | 53 |
| 155.2 | 127 | 107 | 8 | 29 | 32 | 117 |
| 158.4 | 122 | 732 | 965 | 840 | -343 | -299 |
| 159.9 | 676 | 1486 | 172 | 505 | 341 | 1003 |
| 165.0 | 1206 | 4 | 7889 | -172 | 3085 | -67 |
| 165.7 | 620 | 475 | 1240 | 768 | 877 | 543 |
| 168.2 | 14 | 754 | 102 | 278 | 38 | 104 |
| 169.3 | 376 | 738 | 1367 | -1005 | -717 | 527 |
| 173.3 | 3251 | 69 | 292 | 142 | 975 | 472 |
| 176.4 | 57 | 2896 | 2 | -84 | 12 | -406 |
| 180.6 | 1669 | 15 | 1680 | 160 | 1674 | 159 |
| 184.3 | 1127 | 179 | 1721 | -555 | -1393 | 449 |
| 187.4 | 10 | 603 | 74 | 211 | 27 | 78 |
| 188.6 | 96 | 1239 | 822 | 1009 | -281 | -345 |
| 189.4 | 259 | 705 | 513 | 601 | 364 | 427 |
| 194.0 | 12 | 46 | 311 | -119 | -60 | 23 |
| 197.2 | 3951 | 2401 | 516 | 1113 | -1427 | -3080 |
| 202.2 | 3775 | 119 | 520 | 249 | 1402 | 670 |
| 205.3 | 72 | 1 | 11332 | 97 | 901 | 8 |
| 212.8 | 986 | 4901 | 246 | -1097 | -492 | 2198 |
| 215.7 | 40 | 7008 | 243 | 1306 | 99 | 531 |
| 216.6 | 2793 | 454 | 61 | -167 | 414 | -1126 |
| 218.7 | 2972 | 2 | 552 | 30 | 1280 | 71 |
| 222.5 | 3137 | 180 | 78 | 118 | -493 | -751 |
| 224.0 | 6581 | 483 | 1 | 23 | 86 | 1783 |
| 229.6 | 8254 | 2942 | 27375 | 8974 | 15032 | 4928 |
| 230.8 | 49 | 1930 | 939 | 1346 | 214 | 307 |
| 233.1 | 417 | 288 | 1170 | -581 | 698 | -347 |
| 238.1 | 520 | 5807 | 378 | -1482 | -443 | 1737 |
| 245.5 | 12638 | 236 | 3106 | -857 | -6265 | 1729 |
| 249.9 | 5183 | 2653 | 10 | -160 | 224 | -3708 |
| 252.4 | 1025 | 290 | 1982 | -758 | 1426 | -545 |
| 258.6 | 1702 | 1523 | 208 | -563 | -595 | 1610 |
| 261.0 | 2157 | 1983 | 1043 | 1439 | -1500 | -2068 |
| 266.5 | 155 | 952 | 423 | 635 | 256 | 384 |
| 275.9 | 11420 | 405 | 4357 | -1328 | 7054 | -2151 |
| 278.5 | 9098 | 662 | 0 | -9 | 34 | -2455 |
| 284.9 | 1426 | 27032 | 60274 | -40364 | 9271 | -6209 |
| 289.0 | 3671 | 2579 | 22570 | -7630 | 9103 | -3077 |
| 294.3 | 10183 | 599 | 101 | 245 | -1012 | -2471 |
| 294.9 | 12645 | 180 | 10031 | -1345 | -11262 | 1510 |
| 298.7 | 17864 | 5939 | 6583 | -6253 | -10844 | 10301 |
| 304.1 | 6756 | 22596 | 359 | -2849 | 1558 | -12355 |
| 306.3 | 2885 | 1367 | 13237 | 4254 | 6180 | 1986 |
| 309.2 | 33543 | 11639 | 1115 | 3603 | -6116 | -19759 |
| 313.1 | 4970 | 4193 | 5470 | -4789 | 5214 | -4565 |
| 316.6 | 12972 | 14346 | 1 | -115 | -110 | 13642 |
| 318.2 | 2710 | 54 | 1650 | -297 | -2114 | 381 |
| 321.5 | 3616 | 2180 | 2090 | -2135 | -2749 | 2808 |
| 330.5 | 19203 | 1926 | 8708 | 4096 | 12932 | 6082 |
| 334.9 | 17658 | 11847 | 6180 | 8556 | -10446 | -14463 |
| 338.9 | 335 | 1471 | 801 | -1086 | -518 | 702 |
| 343.8 | 2305 | 9341 | 2758 | 5076 | 2521 | 4640 |
| 353.2 | 458 | 4687 | 3517 | -4060 | 1269 | -1465 |
| 360.1 | 9976 | 363 | 22717 | 2871 | -15054 | -1902 |
| 366.6 | 10823 | 39213 | 24753 | -31155 | 16368 | -20601 |
| 374.0 | 18279 | 20197 | 1201 | 4925 | 4686 | 19214 |
| 376.8 | 11785 | 6982 | 27 | 432 | 562 | 9071 |
| 386.5 | 2869 | 67468 | 13882 | 30604 | -6311 | -13912 |
| 398.1 | 47912 | 4493 | 14563 | 8089 | -26415 | -14672 |
| 408.8 | 52063 | 20332 | 11540 | 15318 | 24511 | 32536 |
| 419.8 | 3909 | 49891 | 899 | -6696 | 1874 | -13965 |
| 423.3 | 2886 | 8761 | 9785 | -9259 | -5314 | 5029 |
| 435.6 | 404 | 73111 | 5963 | 20881 | 1553 | 5436 |
| 446.1 | 16628 | 1219 | 7486 | -3021 | -11157 | 4502 |
| 453.2 | 3378 | 2149 | 35181 | -8694 | -10901 | 2694 |
| 466.1 | 5259 | 12 | 3137 | 192 | -4062 | -248 |
| 471.5 | 1839 | 17485 | 7984 | -11815 | -3832 | 5670 |
| 479.9 | 104 | 6074 | 3764 | -4782 | -627 | 796 |
| 502.3 | 772 | 1010 | 2484 | 1584 | 1385 | 883 |
| 511.4 | 27 | 12879 | 12061 | 12463 | 566 | 585 |
| 553.1 | 42 | 16334 | 96 | 1250 | 63 | 828 |
| 556.8 | 1772 | 10224 | 2659 | 5214 | -2171 | -4257 |
| 590.3 | 1701 | 31217 | 10940 | -18480 | -4314 | 7288 |
| 604.4 | 653 | 439 | 177 | -279 | -340 | 536 |
| 625.3 | 34481 | 2500 | 87 | -466 | 1731 | -9285 |
| ε∞ | 7.450 | 7.698 | 7.496 | 0.507 | -0.139 | 0.329 |

Each line is a damped oscillator, which adds S/(ω₀² − ω² − iγω) to ε∞. A harmonic calculation gives no γ, so for drawing and tabulating the curves it is set to 3 cm⁻¹ plus 2% of ω₀, which is a setting and not a result. The peaks' heights rest on that, and their areas don't. With the complex index N = √ε, the reflectivity at normal incidence is |(N − 1)/(N + 1)|² and the absorption coefficient is 4πω Im N, with ω in cm⁻¹. Where a line is strong enough for its longitudinal frequency to lie well above it compared with the damping, the real part of the permittivity along its polarisation is negative over much of the range between the two, so light of that polarisation is strongly reflected there (a reststrahlen band), with a peak reflectivity that depends on the assumed damping. The permittivity has off-diagonal entries, which mix the polarisations, so these curves from its diagonal are approximate.

| cm⁻¹ | ε xx (real, imaginary) | ε yy (real, imaginary) | ε zz (real, imaginary) | Reflectivity along x, y, z (%) | Mean absorption (cm⁻¹) |
| --- | --- | --- | --- | --- | --- |
| 8 | 16.76, 0.10 | 15.74, 0.05 | 15.53, 0.10 | 36.9 35.7 35.4 | 1.02 |
| 16 | 17.53, 0.33 | 16.09, 0.14 | 16.40, 0.43 | 37.8 36.1 36.5 | 7.32 |
| 24 | 17.75, 2.86 | 16.93, 0.51 | 13.78, 4.18 | 38.4 37.1 34.5 | 96.3 |
| 32 | 19.31, 5.75 | 18.10, 3.16 | 15.28, 2.80 | 40.8 38.8 35.6 | 184 |
| 40 | 11.89, 6.55 | 14.73, 6.24 | 14.79, 2.71 | 34.3 36.9 35.0 | 346 |
| 48 | 15.30, 3.73 | 12.75, 3.26 | 13.15, 6.20 | 36.0 32.6 35.2 | 354 |
| 56 | 12.73, 4.60 | 13.36, 2.48 | 12.94, 2.44 | 33.5 33.0 32.4 | 307 |
| 64 | 11.90, 2.54 | 14.02, 2.11 | 13.07, 2.50 | 31.0 33.8 32.6 | 265 |
| 72 | 13.59, 2.34 | 14.10, 2.81 | 12.64, 2.79 | 33.3 34.2 32.2 | 325 |
| 80 | 12.59, 2.50 | 11.12, 3.55 | 11.61, 2.57 | 32.0 30.5 30.6 | 420 |
| 88 | 12.83, 2.59 | 12.20, 1.38 | 12.02, 2.68 | 32.4 31.0 31.2 | 347 |
| 96 | 12.65, 4.93 | 13.54, 1.16 | 11.97, 2.35 | 33.6 32.9 31.0 | 473 |
| 104 | 11.50, 2.67 | 15.65, 2.74 | 11.85, 1.60 | 30.4 36.0 30.5 | 422 |
| 112 | 12.00, 2.18 | 11.16, 2.70 | 11.25, 1.56 | 31.0 29.9 29.5 | 444 |
| 120 | 12.95, 2.60 | 12.43, 1.54 | 12.66, 0.92 | 32.5 31.4 31.6 | 356 |
| 128 | 12.64, 1.83 | 14.10, 1.42 | 13.08, 1.00 | 31.8 33.7 32.2 | 312 |
| 136 | 13.73, 3.16 | 13.70, 3.78 | 13.53, 1.82 | 33.8 34.1 33.1 | 670 |
| 144 | 10.91, 1.92 | 12.91, 3.58 | 13.54, 1.09 | 29.1 33.0 32.9 | 561 |
| 152 | 12.65, 1.44 | 12.40, 3.93 | 15.41, 1.74 | 31.7 32.5 35.5 | 621 |
| 160 | 13.83, 1.96 | 11.64, 3.34 | 16.79, 4.05 | 33.5 31.1 37.8 | 830 |
| 168 | 13.71, 2.71 | 12.41, 2.68 | 9.62, 6.58 | 33.6 31.8 32.0 | 1233 |
| 176 | 12.54, 3.00 | 12.52, 3.38 | 11.95, 2.24 | 32.2 32.4 30.9 | 897 |
| 184 | 12.97, 2.62 | 12.98, 1.85 | 12.65, 3.31 | 32.6 32.3 32.5 | 832 |
| 192 | 14.83, 2.19 | 12.79, 2.21 | 13.32, 2.28 | 34.9 32.1 32.9 | 726 |
| 200 | 14.10, 4.49 | 12.96, 2.11 | 16.20, 3.74 | 35.0 32.3 37.0 | 1127 |
| 208 | 14.37, 2.58 | 15.70, 2.69 | 10.37, 6.07 | 34.4 36.1 32.1 | 1381 |
| 216 | 16.80, 5.56 | 11.68, 7.20 | 13.96, 2.90 | 38.5 34.8 34.0 | 1869 |
| 224 | 13.64, 8.86 | 12.29, 2.87 | 18.73, 6.16 | 38.1 31.7 40.5 | 2115 |
| 232 | 10.21, 5.98 | 12.27, 4.08 | 5.29, 12.98 | 31.8 32.5 41.5 | 3463 |
| 240 | 14.33, 4.42 | 11.15, 3.80 | 8.35, 3.49 | 35.2 30.7 26.0 | 1740 |
| 248 | 10.87, 8.27 | 12.88, 2.55 | 10.52, 3.13 | 35.3 32.4 29.2 | 2091 |
| 256 | 11.23, 3.97 | 13.66, 2.33 | 12.47, 2.46 | 31.0 33.4 31.8 | 1334 |
| 264 | 13.29, 3.28 | 14.15, 2.40 | 15.28, 2.72 | 33.3 34.1 35.6 | 1229 |
| 272 | 17.62, 5.56 | 16.55, 2.42 | 19.97, 4.91 | 39.3 37.0 41.1 | 1706 |
| 280 | 13.10, 8.55 | 20.11, 6.48 | 25.68, 14.52 | 37.4 41.8 48.8 | 3780 |
| 288 | 17.50, 8.12 | 11.51, 10.03 | 2.83, 26.88 | 40.6 37.9 56.8 | 6991 |
| 296 | 14.73, 16.63 | 15.26, 6.91 | -0.57, 12.58 | 46.0 37.9 47.0 | 6650 |
| 304 | 11.60, 14.82 | 13.77, 13.40 | 2.43, 8.66 | 43.5 42.7 35.3 | 6827 |
| 312 | 3.41, 16.40 | 8.53, 10.45 | 1.70, 6.31 | 47.3 37.2 30.0 | 7465 |
| 320 | 2.11, 9.95 | 6.45, 6.93 | 3.75, 4.05 | 38.5 30.0 20.5 | 5600 |
| 328 | 6.52, 9.61 | 10.21, 4.43 | 6.28, 4.59 | 35.4 30.0 24.7 | 4312 |
| 336 | 0.65, 9.75 | 10.48, 6.53 | 4.85, 4.73 | 40.5 32.8 23.4 | 5746 |
| 344 | 2.75, 4.17 | 10.75, 5.79 | 6.54, 3.38 | 20.8 32.2 22.7 | 3685 |
| 352 | 6.43, 3.27 | 12.90, 4.83 | 9.23, 4.51 | 22.2 33.8 28.7 | 2962 |
| 360 | 8.45, 5.89 | 16.75, 6.88 | 8.27, 9.82 | 29.7 39.2 36.1 | 4972 |
| 368 | 8.12, 7.48 | 12.91, 14.60 | 1.99, 8.96 | 32.1 43.6 36.6 | 7582 |
| 376 | 5.15, 9.40 | 9.84, 12.88 | 3.07, 3.72 | 35.1 40.9 18.9 | 6914 |
| 384 | 6.03, 5.30 | 10.90, 17.11 | 5.53, 4.56 | 26.0 45.9 23.7 | 6547 |
| 392 | 10.21, 7.59 | 0.19, 10.73 | 4.74, 4.17 | 33.9 43.0 21.7 | 7066 |
| 400 | 4.55, 13.95 | 5.18, 6.42 | 4.04, 4.85 | 43.3 28.2 23.3 | 7631 |
| 408 | 0.90, 14.53 | 8.45, 8.90 | 4.26, 4.26 | 47.3 34.7 21.5 | 8435 |
| 416 | -3.70, 6.52 | 9.44, 11.87 | 4.47, 2.83 | 51.0 39.5 17.5 | 8190 |
| 424 | -1.43, 3.47 | 2.34, 12.62 | 4.74, 3.45 | 37.6 43.0 19.7 | 8260 |
| 432 | 0.84, 2.05 | 4.78, 13.67 | 5.54, 2.69 | 13.1 42.8 19.3 | 6494 |
| 440 | 2.77, 2.58 | -5.87, 10.94 | 6.37, 3.19 | 13.9 57.5 22.0 | 8019 |
| 448 | 1.45, 3.89 | -2.93, 4.18 | 6.87, 5.71 | 21.2 49.1 27.7 | 7851 |
| 456 | 1.32, 2.07 | -0.18, 2.60 | 1.87, 6.42 | 11.4 24.2 30.0 | 6654 |
| 464 | 2.22, 1.75 | 2.13, 2.57 | 2.42, 3.09 | 9.3 13.5 16.1 | 4269 |
| 472 | 2.10, 1.28 | 1.86, 4.20 | 2.65, 2.81 | 6.8 21.8 14.8 | 4692 |
| 480 | 2.66, 0.64 | 1.18, 2.72 | 2.78, 1.80 | 6.4 15.9 10.5 | 3324 |
| 488 | 3.26, 0.41 | 2.01, 1.38 | 3.47, 0.99 | 8.4 7.1 10.1 | 1715 |
| 496 | 3.73, 0.35 | 3.24, 1.09 | 4.36, 0.93 | 10.2 9.6 13.0 | 1269 |
| 504 | 4.00, 0.34 | 4.16, 1.53 | 4.80, 1.47 | 11.2 13.4 15.2 | 1659 |
| 512 | 4.28, 0.24 | 3.62, 2.39 | 4.03, 2.13 | 12.2 14.5 14.6 | 2509 |
| 520 | 4.56, 0.19 | 3.49, 1.17 | 3.70, 0.91 | 13.1 10.5 10.8 | 1278 |
| 528 | 4.81, 0.17 | 4.34, 0.77 | 4.24, 0.45 | 14.0 12.8 12.2 | 735 |
| 536 | 5.04, 0.17 | 5.16, 0.83 | 4.67, 0.32 | 14.7 15.5 13.5 | 658 |
| 544 | 5.27, 0.19 | 6.04, 1.43 | 5.02, 0.30 | 15.5 18.6 14.7 | 908 |
| 552 | 5.47, 0.30 | 5.77, 3.27 | 5.28, 0.43 | 16.1 21.0 15.6 | 1884 |
| 560 | 5.46, 0.33 | 3.74, 2.50 | 5.23, 0.48 | 16.1 15.1 15.4 | 1857 |
| 568 | 5.63, 0.22 | 4.34, 1.25 | 5.44, 0.32 | 16.6 13.4 16.0 | 984 |
| 576 | 5.87, 0.23 | 5.31, 1.22 | 5.76, 0.39 | 17.3 16.3 17.0 | 946 |
| 584 | 6.11, 0.32 | 6.02, 2.38 | 6.01, 0.83 | 18.0 19.9 18.0 | 1737 |
| 592 | 6.22, 0.45 | 3.78, 3.63 | 5.24, 1.27 | 18.4 19.0 16.2 | 3027 |
| 600 | 6.47, 0.49 | 3.10, 1.54 | 5.02, 0.54 | 19.1 10.4 14.8 | 1611 |
| 608 | 6.85, 0.73 | 3.73, 0.75 | 5.25, 0.26 | 20.2 10.6 15.4 | 995 |
| 616 | 7.36, 1.54 | 4.24, 0.51 | 5.45, 0.16 | 21.9 12.2 16.0 | 1136 |
| 624 | 6.28, 3.52 | 4.50, 0.52 | 5.60, 0.12 | 22.5 13.1 16.5 | 2159 |
| 632 | 4.02, 2.09 | 4.60, 0.35 | 5.71, 0.09 | 14.4 13.3 16.8 | 1599 |
| 640 | 4.38, 0.82 | 4.83, 0.21 | 5.81, 0.07 | 13.0 14.1 17.1 | 692 |
| 648 | 4.83, 0.41 | 5.03, 0.16 | 5.89, 0.06 | 14.1 14.7 17.3 | 382 |
| 656 | 5.13, 0.25 | 5.20, 0.13 | 5.97, 0.05 | 15.0 15.2 17.6 | 256 |
| 664 | 5.34, 0.17 | 5.34, 0.11 | 6.03, 0.05 | 15.7 15.7 17.8 | 192 |
| 672 | 5.50, 0.13 | 5.46, 0.09 | 6.09, 0.04 | 16.2 16.0 17.9 | 154 |
| 680 | 5.63, 0.10 | 5.57, 0.08 | 6.15, 0.04 | 16.6 16.4 18.1 | 129 |
| 688 | 5.73, 0.08 | 5.66, 0.07 | 6.20, 0.03 | 16.9 16.7 18.2 | 111 |
| 696 | 5.82, 0.07 | 5.75, 0.06 | 6.25, 0.03 | 17.1 16.9 18.4 | 98.3 |
| 704 | 5.90, 0.06 | 5.83, 0.06 | 6.29, 0.03 | 17.4 17.2 18.5 | 88.0 |
| 712 | 5.97, 0.05 | 5.90, 0.05 | 6.33, 0.03 | 17.6 17.4 18.6 | 79.8 |
| 720 | 6.03, 0.05 | 5.97, 0.05 | 6.37, 0.03 | 17.8 17.6 18.7 | 73.1 |
| 728 | 6.09, 0.04 | 6.03, 0.05 | 6.40, 0.02 | 17.9 17.8 18.8 | 67.5 |

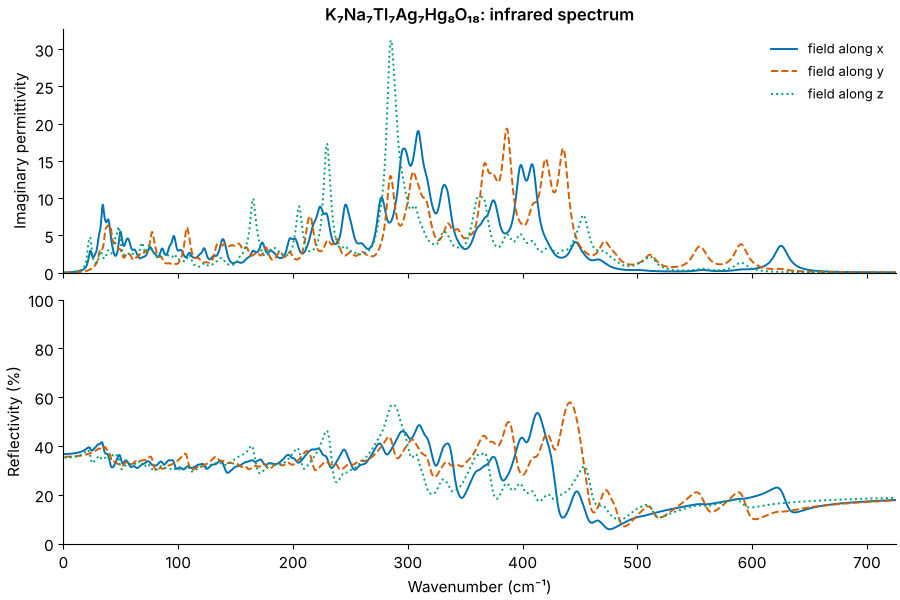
The imaginary permittivity (top) and the reflectivity at normal incidence (bottom) of polymorph F1 of K7Na7Tl7Ag7Hg8O18, for light polarised along each Cartesian axis. Each line has an assumed width of 3 cm⁻¹ plus 2% of its frequency.

Without damping, the widest bands of negative permittivity are 409–418 cm⁻¹ along x; 436–452 cm⁻¹ along y; 453–460 cm⁻¹ along z.

## Error bars

The whole strength is 30275 ± 179 km/mol per formula unit. Worked out again, it changes by 178.2 with the Born charges raised by the program's estimate of their error.

The error bars are numerical, and rounded up. They leave out the functional's own error, which is usually the larger, and all effects of temperature.

## Limits

Widths are assumed. Overtones, combinations, free carriers and the shifts that a powder's grains cause are left out.
